# The melt: density, structure, diffusion and viscosity: Si3Sn2Se9O, polymorph F2

The nominal charges in Si3Sn2Se9O are Si +4, Sn +4, Se -2 and O -2.

Classical molecular dynamics of the melt in a learned interatomic potential, with diffusion from mean squared displacements and viscosity from the Green–Kubo relation. A melt has no memory of a polymorph, so this holds for the composition. The box holds 240 atoms for 82 ps, so the melt cannot part into two liquids or lose a gas as a real one might, and diffusion in so small a box is somewhat too slow. The nuclei are classical, and the potential has no explicit electrons.

A box of 240 atoms was melted at 2240 K and drawn out into a cube. Copies were run at 1.05, 1.2 and 1.35 times 1480 K, from which a slab of polymorph F2 showed signs of melting beside its melt in the runs on the crystal. The melting point may lie well below that. Each settled for 12 ps and was measured for 20 ps at zero pressure, and then ran for 50 ps at its mean volume with a weak thermostat. The time step was 2 fs.

A run is left out if it swelled to over 2.5 times the volume of the crystal at rest, as when something boils off, or if its volume drifted steadily by over 6% from the first three tenths of the measured stretch to the last three. So is any run hotter than one that swelled.

| T (K) | Volume over the crystal's | Drift (%) | Kept |
| --- | --- | --- | --- |
| 1550 | 1.23 ± 0.01 | 0.8 | yes |
| 1780 | 1.24 ± 0.02 | -1.1 | yes |
| 2000 | 1.37 ± 0.05 | 7.3 | no |

## Density and heat capacity

The enthalpy is measured from the crystal at rest, whose volume is 26.14 Å³ per atom. Errors are from five blocks, and are doubled, since a melt's blocks are correlated. The density is 1.66054 × 69.894/V, where 69.894 is the mean atomic mass.

| T set (K) | T found (K) | Enthalpy (meV/atom) | V (Å³/atom) | Density (g/cm³) |
| --- | --- | --- | --- | --- |
| 1550 | 1538 | 575.7 ± 13.6 | 32.24 ± 0.16 | 3.600 ± 0.017 |
| 1780 | 1746 | 665.3 ± 23.6 | 32.45 ± 0.41 | 3.577 ± 0.046 |

A melt that is still settling, or boiling, shows a drift. These are successive tenths of each measured stretch, as the enthalpy and V.

| Tenth | 1550 K | 1780 K |
| --- | --- | --- |
| 1 | 585.8, 32.14 | 696.0, 32.46 |
| 2 | 589.7, 32.13 | 701.8, 32.13 |
| 3 | 582.8, 32.25 | 659.5, 32.53 |
| 4 | 592.1, 32.31 | 645.7, 31.92 |
| 5 | 589.8, 31.64 | 639.5, 33.43 |
| 6 | 579.4, 32.40 | 650.2, 32.77 |
| 7 | 565.1, 32.26 | 652.3, 33.22 |
| 8 | 562.6, 32.31 | 631.6, 32.22 |
| 9 | 552.1, 32.72 | 684.9, 32.10 |
| 10 | 558.0, 32.24 | 691.5, 31.73 |

A straight line's slope is Σ (T − T̄) y / Σ (T − T̄)², with the temperatures found, and its error is from the points' errors or their scatter, whichever is larger. With y = ln V the expansion is 0.67/21632 = 31 ± 66 × 10⁻⁶/K, and with y the enthalpy the heat capacity is 9315/21632 = 0.4306 meV/K per atom, or 5.00 ± 1.52 k.

## Structure

g(r) is the density of one element's atoms at a distance r from another's, over their mean density. It was gathered in steps of 0.05 Å, and is printed in steps of 0.1 Å from the first that isn't empty.

At 1550 K:

| r (Å) | O–O | O–Si | O–Se | O–Sn | Si–Si | Si–Se | Si–Sn | Se–Se | Se–Sn | Sn–Sn |
| --- | --- | --- | --- | --- | --- | --- | --- | --- | --- | --- |
| 1.45 | 0 | 1.93 | 0 | 0 | 0 | 0 | 0 | 0 | 0 | 0 |
| 1.55 | 0 | 26.75 | 0 | 0 | 0 | 0 | 0 | 0 | 0 | 0 |
| 1.65 | 0 | 44.31 | 0 | 0 | 0 | 0 | 0 | 0 | 0 | 0 |
| 1.75 | 0 | 16.77 | 0 | 0.03 | 0 | 0 | 0 | 0 | 0 | 0 |
| 1.85 | 0 | 2.57 | 0 | 0.19 | 0 | 0 | 0 | 0 | 0 | 0 |
| 1.95 | 0 | 0.39 | 0 | 0.35 | 0 | 0.04 | 0 | 0 | 0 | 0 |
| 2.05 | 0 | 0.05 | 0 | 0.57 | 0 | 0.95 | 0 | 0 | 0 | 0 |
| 2.15 | 0 | 0 | 0 | 0.59 | 0.01 | 4.69 | 0 | 0.13 | 0 | 0 |
| 2.25 | 1.20 | 0.01 | 0 | 0.17 | 0.06 | 7.98 | 0 | 0.49 | 0.04 | 0 |
| 2.35 | 5.66 | 0.02 | 0 | 0.14 | 0.08 | 6.90 | 0 | 0.80 | 0.31 | 0 |
| 2.45 | 17.41 | 0 | 0.01 | 0.16 | 0.09 | 3.62 | 0.01 | 0.71 | 1.09 | 0 |
| 2.55 | 32.84 | 0.03 | 0.02 | 0.13 | 0.14 | 1.45 | 0.01 | 0.41 | 2.18 | 0 |
| 2.65 | 37.78 | 0.04 | 0.07 | 0.21 | 0.28 | 0.54 | 0.03 | 0.23 | 2.96 | 0.01 |
| 2.75 | 29.86 | 0.09 | 0.29 | 0.15 | 0.91 | 0.23 | 0.04 | 0.17 | 2.86 | 0.02 |
| 2.85 | 15.60 | 0.16 | 0.61 | 0.19 | 1.81 | 0.11 | 0.08 | 0.19 | 2.46 | 0.19 |
| 2.95 | 7.23 | 0.44 | 1.17 | 0.20 | 2.86 | 0.10 | 0.26 | 0.25 | 2.06 | 0.25 |
| 3.05 | 2.38 | 0.75 | 2.01 | 0.26 | 3.46 | 0.11 | 0.43 | 0.37 | 1.64 | 0.22 |
| 3.15 | 0.16 | 1.00 | 2.50 | 0.46 | 2.98 | 0.13 | 0.67 | 0.59 | 1.42 | 0.30 |
| 3.25 | 0.15 | 1.50 | 2.78 | 0.32 | 2.10 | 0.23 | 0.96 | 0.85 | 1.21 | 0.63 |
| 3.35 | 0.10 | 1.63 | 2.30 | 0.52 | 1.43 | 0.32 | 1.21 | 1.15 | 1.18 | 0.57 |
| 3.45 | 0.13 | 1.93 | 1.69 | 0.53 | 1.28 | 0.38 | 1.28 | 1.53 | 1.07 | 0.60 |
| 3.55 | 0.15 | 2.06 | 1.20 | 0.59 | 1.37 | 0.52 | 1.44 | 1.82 | 1.03 | 0.81 |
| 3.65 | 0.17 | 2.07 | 0.77 | 0.68 | 1.23 | 0.56 | 1.42 | 2.04 | 0.98 | 0.95 |
| 3.75 | 0.11 | 2.04 | 0.64 | 0.53 | 1.11 | 0.61 | 1.40 | 2.07 | 0.90 | 1.03 |
| 3.85 | 0.18 | 2.14 | 0.60 | 0.67 | 0.99 | 0.67 | 1.44 | 1.96 | 0.89 | 1.19 |
| 3.95 | 0.27 | 2.55 | 0.61 | 0.63 | 0.72 | 0.71 | 1.36 | 1.79 | 0.87 | 1.19 |
| 4.05 | 0.40 | 2.70 | 0.67 | 0.73 | 0.59 | 0.76 | 1.40 | 1.57 | 0.86 | 1.19 |
| 4.15 | 0.43 | 2.53 | 0.63 | 0.75 | 0.42 | 0.82 | 1.24 | 1.37 | 0.88 | 1.18 |
| 4.25 | 0.47 | 2.17 | 0.63 | 0.70 | 0.34 | 0.82 | 1.13 | 1.14 | 0.85 | 1.19 |
| 4.35 | 0.45 | 1.73 | 0.64 | 0.80 | 0.30 | 0.84 | 1.07 | 1.00 | 0.83 | 1.17 |
| 4.45 | 0.45 | 1.14 | 0.69 | 1.00 | 0.34 | 0.96 | 1.08 | 0.88 | 0.79 | 1.28 |
| 4.55 | 0.65 | 0.79 | 0.69 | 0.94 | 0.38 | 0.96 | 1.05 | 0.78 | 0.82 | 1.16 |
| 4.65 | 0.83 | 0.63 | 0.77 | 0.88 | 0.45 | 0.98 | 0.89 | 0.74 | 0.84 | 1.17 |
| 4.75 | 0.85 | 0.62 | 0.79 | 1.15 | 0.44 | 1.03 | 0.96 | 0.73 | 0.82 | 1.24 |
| 4.85 | 0.82 | 0.53 | 0.93 | 1.06 | 0.56 | 1.03 | 0.90 | 0.73 | 0.83 | 1.28 |
| 4.95 | 0.94 | 0.70 | 0.93 | 0.91 | 0.65 | 1.05 | 0.88 | 0.73 | 0.89 | 1.16 |
| 5.05 | 0.80 | 0.69 | 1.00 | 1.05 | 0.65 | 0.99 | 0.86 | 0.74 | 0.94 | 1.07 |
| 5.15 | 0.80 | 0.62 | 1.12 | 1.00 | 0.67 | 1.06 | 0.90 | 0.76 | 0.95 | 1.03 |
| 5.25 | 0.63 | 0.60 | 1.17 | 1.06 | 0.77 | 1.05 | 0.85 | 0.79 | 0.95 | 1.11 |
| 5.35 | 0.85 | 0.52 | 1.27 | 1.01 | 0.75 | 1.09 | 0.91 | 0.80 | 0.97 | 1.04 |
| 5.45 | 0.76 | 0.63 | 1.25 | 1.01 | 0.85 | 1.11 | 0.89 | 0.86 | 1.03 | 1.07 |
| 5.55 | 0.84 | 0.64 | 1.32 | 1.05 | 0.92 | 1.15 | 0.90 | 0.89 | 1.05 | 1.20 |
| 5.65 | 0.70 | 0.73 | 1.29 | 0.99 | 0.93 | 1.10 | 0.92 | 0.90 | 1.05 | 1.02 |
| 5.75 | 0.84 | 0.67 | 1.21 | 0.94 | 1.03 | 1.07 | 0.92 | 0.91 | 1.06 | 1.14 |
| 5.85 | 0.83 | 0.64 | 1.11 | 0.99 | 1.02 | 1.03 | 0.94 | 0.93 | 1.07 | 1.13 |
| 5.95 | 0.70 | 0.71 | 1.04 | 0.97 | 1.05 | 0.98 | 0.91 | 0.97 | 1.07 | 1.01 |

At 1780 K:

| r (Å) | O–O | O–Si | O–Se | O–Sn | Si–Si | Si–Se | Si–Sn | Se–Se | Se–Sn | Sn–Sn |
| --- | --- | --- | --- | --- | --- | --- | --- | --- | --- | --- |
| 1.45 | 0 | 2.06 | 0 | 0 | 0 | 0 | 0 | 0 | 0 | 0 |
| 1.55 | 0 | 27.96 | 0 | 0 | 0 | 0 | 0 | 0 | 0 | 0 |
| 1.65 | 0 | 42.71 | 0 | 0 | 0 | 0 | 0 | 0 | 0 | 0 |
| 1.75 | 0 | 17.40 | 0 | 0 | 0 | 0 | 0 | 0 | 0 | 0 |
| 1.85 | 0 | 3.65 | 0 | 0.03 | 0 | 0 | 0 | 0 | 0 | 0 |
| 1.95 | 0 | 0.53 | 0 | 0.21 | 0 | 0.08 | 0 | 0 | 0 | 0 |
| 2.05 | 0 | 0.13 | 0 | 0.19 | 0 | 1.16 | 0 | 0.02 | 0 | 0 |
| 2.15 | 0.50 | 0.03 | 0 | 0.29 | 0.06 | 4.54 | 0 | 0.16 | 0.01 | 0 |
| 2.25 | 2.34 | 0 | 0 | 0.04 | 0.21 | 7.34 | 0 | 0.57 | 0.04 | 0 |
| 2.35 | 8.67 | 0.01 | 0 | 0.16 | 0.48 | 6.27 | 0.02 | 0.86 | 0.33 | 0 |
| 2.45 | 20.08 | 0 | 0.01 | 0.06 | 0.29 | 3.72 | 0.02 | 0.68 | 1.01 | 0 |
| 2.55 | 32.25 | 0.04 | 0.05 | 0.15 | 0.28 | 1.62 | 0.04 | 0.41 | 2.16 | 0 |
| 2.65 | 37.02 | 0.06 | 0.10 | 0.12 | 0.47 | 0.65 | 0.08 | 0.26 | 2.77 | 0.01 |
| 2.75 | 29.58 | 0.09 | 0.33 | 0.13 | 0.87 | 0.33 | 0.06 | 0.21 | 2.79 | 0.14 |
| 2.85 | 16.73 | 0.25 | 0.73 | 0.15 | 1.76 | 0.19 | 0.17 | 0.21 | 2.48 | 0.24 |
| 2.95 | 7.96 | 0.49 | 1.31 | 0.20 | 2.56 | 0.16 | 0.31 | 0.30 | 2.16 | 0.29 |
| 3.05 | 2.80 | 0.53 | 1.82 | 0.21 | 3.10 | 0.17 | 0.47 | 0.46 | 1.77 | 0.39 |
| 3.15 | 1.02 | 0.94 | 2.43 | 0.24 | 2.91 | 0.21 | 0.66 | 0.62 | 1.35 | 0.56 |
| 3.25 | 0.40 | 1.30 | 2.45 | 0.30 | 1.94 | 0.24 | 0.83 | 0.88 | 1.29 | 0.72 |
| 3.35 | 0.11 | 1.56 | 2.07 | 0.20 | 1.44 | 0.36 | 1.10 | 1.22 | 1.16 | 0.81 |
| 3.45 | 0.26 | 1.86 | 1.71 | 0.25 | 1.33 | 0.40 | 1.14 | 1.47 | 1.05 | 0.73 |
| 3.55 | 0.09 | 2.02 | 1.19 | 0.34 | 1.30 | 0.47 | 1.22 | 1.72 | 1.04 | 0.97 |
| 3.65 | 0.23 | 2.32 | 1.02 | 0.35 | 1.26 | 0.58 | 1.29 | 1.88 | 0.98 | 0.92 |
| 3.75 | 0.44 | 2.11 | 0.75 | 0.36 | 1.09 | 0.66 | 1.31 | 1.94 | 0.92 | 1.10 |
| 3.85 | 0.18 | 2.24 | 0.69 | 0.52 | 0.87 | 0.68 | 1.29 | 1.85 | 0.90 | 1.20 |
| 3.95 | 0.35 | 2.65 | 0.63 | 0.49 | 0.85 | 0.76 | 1.25 | 1.70 | 0.85 | 1.18 |
| 4.05 | 0.26 | 2.73 | 0.60 | 0.48 | 0.68 | 0.79 | 1.25 | 1.51 | 0.85 | 1.38 |
| 4.15 | 0.61 | 2.71 | 0.62 | 0.60 | 0.54 | 0.85 | 1.17 | 1.34 | 0.86 | 1.23 |
| 4.25 | 0.64 | 2.34 | 0.66 | 0.51 | 0.51 | 0.86 | 1.08 | 1.16 | 0.83 | 1.26 |
| 4.35 | 0.65 | 1.91 | 0.64 | 0.67 | 0.48 | 0.90 | 1.06 | 1.00 | 0.86 | 1.23 |
| 4.45 | 0.88 | 1.39 | 0.67 | 0.71 | 0.48 | 0.95 | 1.06 | 0.94 | 0.85 | 1.24 |
| 4.55 | 1.44 | 1.18 | 0.79 | 0.59 | 0.48 | 0.98 | 1.04 | 0.85 | 0.85 | 1.20 |
| 4.65 | 1.35 | 0.85 | 0.79 | 0.74 | 0.56 | 0.99 | 0.97 | 0.79 | 0.85 | 1.14 |
| 4.75 | 1.37 | 0.86 | 0.83 | 0.66 | 0.67 | 1.00 | 0.91 | 0.78 | 0.85 | 1.18 |
| 4.85 | 1.52 | 0.86 | 0.87 | 0.85 | 0.70 | 1.02 | 0.89 | 0.75 | 0.86 | 1.07 |
| 4.95 | 1.53 | 0.82 | 1.00 | 0.85 | 0.75 | 1.03 | 0.91 | 0.75 | 0.86 | 1.12 |
| 5.05 | 1.61 | 0.70 | 1.06 | 0.81 | 0.84 | 1.04 | 0.87 | 0.75 | 0.93 | 1.11 |
| 5.15 | 1.61 | 0.70 | 1.14 | 0.80 | 0.89 | 1.03 | 0.87 | 0.78 | 0.93 | 1.05 |
| 5.25 | 1.62 | 0.82 | 1.16 | 0.87 | 0.89 | 1.08 | 0.87 | 0.80 | 0.96 | 1.13 |
| 5.35 | 1.46 | 0.70 | 1.18 | 0.81 | 0.93 | 1.09 | 0.84 | 0.84 | 0.97 | 1.02 |
| 5.45 | 1.20 | 0.75 | 1.27 | 0.96 | 0.93 | 1.11 | 0.81 | 0.86 | 1.02 | 1.12 |
| 5.55 | 1.47 | 0.72 | 1.29 | 0.89 | 0.95 | 1.09 | 0.85 | 0.87 | 1.05 | 1.13 |
| 5.65 | 1.08 | 0.79 | 1.22 | 0.93 | 1.00 | 1.07 | 0.91 | 0.91 | 1.09 | 1.13 |
| 5.75 | 1.15 | 0.87 | 1.19 | 0.93 | 1.04 | 1.05 | 0.92 | 0.93 | 1.10 | 0.99 |
| 5.85 | 0.78 | 0.93 | 1.13 | 0.82 | 1.06 | 1.04 | 0.97 | 0.95 | 1.11 | 1.00 |
| 5.95 | 0.89 | 0.92 | 1.07 | 0.94 | 1.04 | 0.99 | 0.91 | 0.96 | 1.10 | 1.06 |

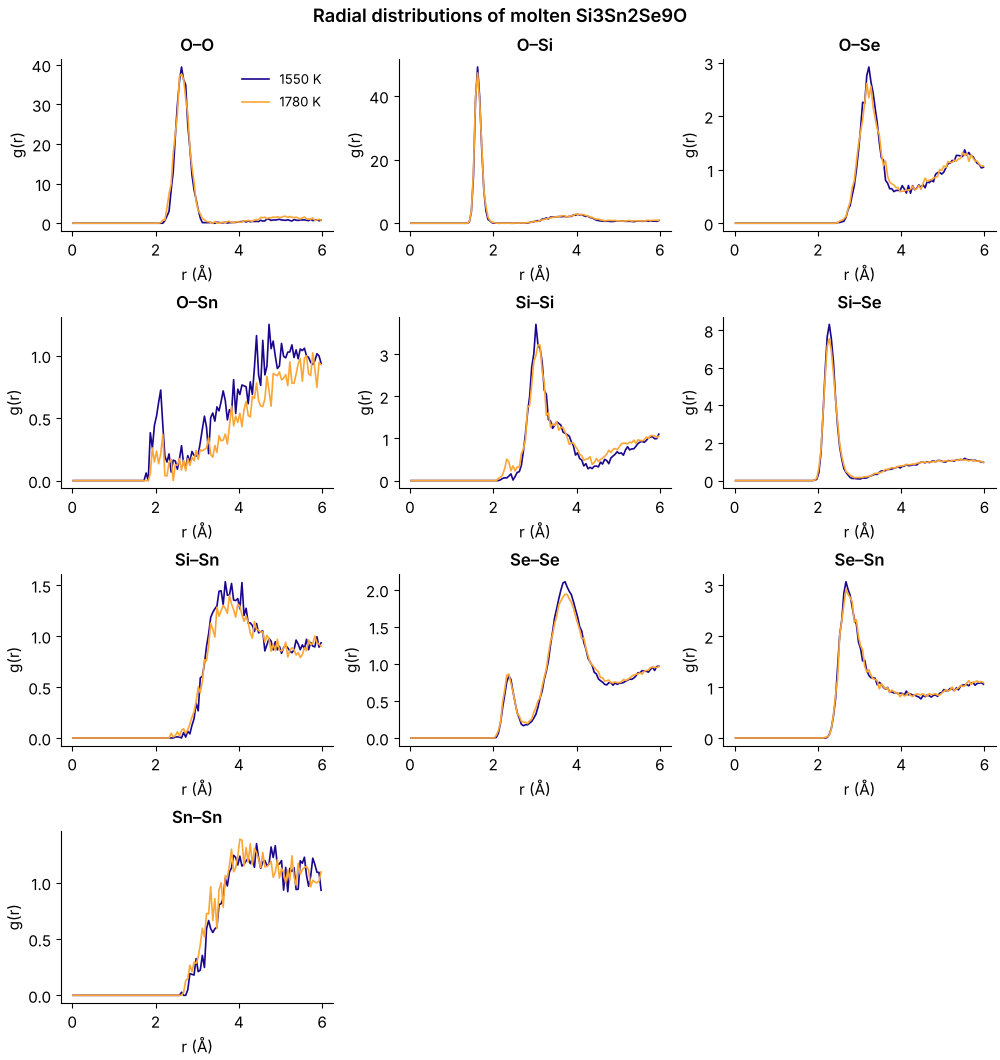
The radial distribution of each pair of elements in molten Si3Sn2Se9O, at 1550 and 1780 K.

The number of neighbours is the integral of 4πr²ρ g(r) out to the minimum after the first peak, on the finer steps. A peak under 0.8 doesn't count, and a pair is left out unless g(r), smoothed, then falls to under 1 and under 0.6 of the peak within the range gathered.

| T (K) | Pair | Peak (Å) | Height | Minimum (Å) | Of the second round the first | Of the first round the second |
| --- | --- | --- | --- | --- | --- | --- |
| 1550 | O–O | 2.62 | 39.4 | 3.40 | 2.76 | 2.76 |
| 1780 | O–O | 2.62 | 37.7 | 3.60 | 2.91 | 2.91 |
| 1550 | O–Si | 1.62 | 49.1 | 2.45 | 1.96 | 0.65 |
| 1780 | O–Si | 1.62 | 47.2 | 2.40 | 1.98 | 0.66 |
| 1550 | O–Se | 3.23 | 2.9 | 3.90 | 4.22 | 0.47 |
| 1780 | O–Se | 3.18 | 2.6 | 4.10 | 4.66 | 0.52 |
| 1550 | Si–Si | 3.03 | 3.7 | 4.40 | 2.10 | 2.10 |
| 1780 | Si–Si | 3.08 | 3.2 | 4.45 | 2.18 | 2.18 |
| 1550 | Si–Se | 2.27 | 8.3 | 3.00 | 3.34 | 1.11 |
| 1780 | Si–Se | 2.27 | 7.5 | 3.00 | 3.27 | 1.09 |
| 1550 | Se–Se | 3.73 | 2.1 | 4.95 | 9.06 | 9.06 |
| 1780 | Se–Se | 3.78 | 1.9 | 4.95 | 9.00 | 9.00 |
| 1550 | Se–Sn | 2.68 | 3.1 | 4.50 | 1.62 | 7.31 |
| 1780 | Se–Sn | 2.68 | 2.9 | 4.30 | 1.44 | 6.50 |

The same integral, out to about a covalent bond's length, shows bonds between elements that were given negative nominal charges, which those charges don't allow for. The crystal's are counted for as many atoms. All runs began from one melt, so any beyond the crystal's may have formed while that was made.

| T (K) | Pair | Within (Å) | Bonds in the box |
| --- | --- | --- | --- |
| crystal at rest | Se–Se | 2.75 | 0.0 |
| 1550 | Se–Se | 2.75 | 28.0 |
| 1780 | Se–Se | 2.75 | 29.7 |

## Diffusion

The mean squared displacement of O, in Å²:

| Time (ps) | 1550 K | 1780 K |
| --- | --- | --- |
| 0.1 | 0.33 | 0.37 |
| 0.2 | 0.54 | 0.59 |
| 0.3 | 0.71 | 0.78 |
| 0.4 | 0.87 | 0.96 |
| 0.7 | 1.19 | 1.36 |
| 1.2 | 1.54 | 1.88 |
| 1.9 | 1.87 | 2.43 |
| 3.1 | 2.37 | 3.14 |
| 5.0 | 3.05 | 4.40 |
| 7.5 | 3.65 | 5.98 |
| 10.0 | 4.09 | 7.30 |
| 12.5 | 4.72 | 8.74 |
| 15.0 | 5.20 | 10.85 |
| 17.5 | 5.83 | 11.78 |
| 20.0 | 6.08 | 12.74 |

The mean squared displacement of Si, in Å²:

| Time (ps) | 1550 K | 1780 K |
| --- | --- | --- |
| 0.1 | 0.22 | 0.27 |
| 0.2 | 0.42 | 0.53 |
| 0.3 | 0.58 | 0.75 |
| 0.4 | 0.75 | 0.99 |
| 0.7 | 1.20 | 1.59 |
| 1.2 | 1.75 | 2.46 |
| 1.9 | 2.32 | 3.56 |
| 3.1 | 3.11 | 5.30 |
| 5.0 | 4.35 | 8.13 |
| 7.5 | 5.70 | 11.43 |
| 10.0 | 7.04 | 14.73 |
| 12.5 | 8.51 | 17.37 |
| 15.0 | 10.01 | 20.38 |
| 17.5 | 11.62 | 22.33 |
| 20.0 | 13.35 | 24.65 |

The mean squared displacement of Se, in Å²:

| Time (ps) | 1550 K | 1780 K |
| --- | --- | --- |
| 0.1 | 0.32 | 0.37 |
| 0.2 | 0.74 | 0.89 |
| 0.3 | 1.12 | 1.37 |
| 0.4 | 1.47 | 1.83 |
| 0.7 | 2.36 | 3.04 |
| 1.2 | 3.53 | 4.77 |
| 1.9 | 4.88 | 6.90 |
| 3.1 | 6.91 | 10.13 |
| 5.0 | 10.06 | 15.06 |
| 7.5 | 13.89 | 20.96 |
| 10.0 | 17.53 | 26.68 |
| 12.5 | 21.11 | 31.77 |
| 15.0 | 24.94 | 36.66 |
| 17.5 | 28.81 | 40.90 |
| 20.0 | 32.49 | 45.31 |

The mean squared displacement of Sn, in Å²:

| Time (ps) | 1550 K | 1780 K |
| --- | --- | --- |
| 0.1 | 0.26 | 0.30 |
| 0.2 | 0.74 | 0.85 |
| 0.3 | 1.24 | 1.46 |
| 0.4 | 1.71 | 2.04 |
| 0.7 | 2.94 | 3.68 |
| 1.2 | 4.71 | 6.18 |
| 1.9 | 6.86 | 9.38 |
| 3.1 | 10.39 | 14.50 |
| 5.0 | 15.84 | 22.09 |
| 7.5 | 22.57 | 32.41 |
| 10.0 | 29.70 | 42.80 |
| 12.5 | 36.51 | 52.59 |
| 15.0 | 43.27 | 60.50 |
| 17.5 | 50.55 | 68.65 |
| 20.0 | 57.90 | 78.28 |

D is a sixth of the slope between a tenth and four tenths of the run, with an error from resampling the atoms. The table has it in 10⁻⁵ cm²/s, which is a tenth of an Å²/ps.

| Element | 1550 K | 1780 K |
| --- | --- | --- |
| O | 0.35 ± 0.05 | 0.96 ± 0.20 |
| Si | 1.00 ± 0.15 | 1.83 ± 0.22 |
| Se | 2.49 ± 0.20 | 3.35 ± 0.29 |
| Sn | 4.66 ± 0.73 | 6.16 ± 0.62 |

## Viscosity

The viscosity is V/kT times the integral of a shear stress's correlation with itself. Five independent shear stresses were followed, each in two halves of the run, and the error is the standard error of those ten. The table has the integral in mPa s against its upper limit.

| Limit (ps) | 1550 K | 1780 K |
| --- | --- | --- |
| 0.2 | 1.12 ± 0.07 | 1.08 ± 0.06 |
| 0.4 | 1.45 ± 0.13 | 1.34 ± 0.10 |
| 0.6 | 1.72 ± 0.16 | 1.48 ± 0.13 |
| 0.8 | 1.97 ± 0.18 | 1.68 ± 0.18 |
| 1.0 | 2.15 ± 0.20 | 1.80 ± 0.21 |
| 1.2 | 2.37 ± 0.23 | 1.79 ± 0.21 |
| 1.4 | 2.50 ± 0.26 | 1.92 ± 0.24 |
| 1.6 | 2.59 ± 0.30 | 2.03 ± 0.27 |
| 1.8 | 2.78 ± 0.34 | 2.07 ± 0.26 |
| 2.0 | 2.94 ± 0.37 | 2.08 ± 0.27 |
| 2.2 | 3.05 ± 0.40 | 2.16 ± 0.27 |
| 2.4 | 3.23 ± 0.40 | 2.27 ± 0.27 |
| 2.6 | 3.40 ± 0.43 | 2.22 ± 0.29 |
| 2.8 | 3.55 ± 0.47 | 2.29 ± 0.32 |
| 3.0 | 3.70 ± 0.47 | 2.39 ± 0.36 |
| 3.2 | 3.78 ± 0.52 | 2.39 ± 0.38 |
| 3.4 | 3.89 ± 0.55 | 2.48 ± 0.39 |
| 3.6 | 3.99 ± 0.55 | 2.49 ± 0.39 |
| 3.8 | 4.03 ± 0.60 | 2.49 ± 0.39 |
| 4.0 | 3.95 ± 0.61 | 2.36 ± 0.41 |

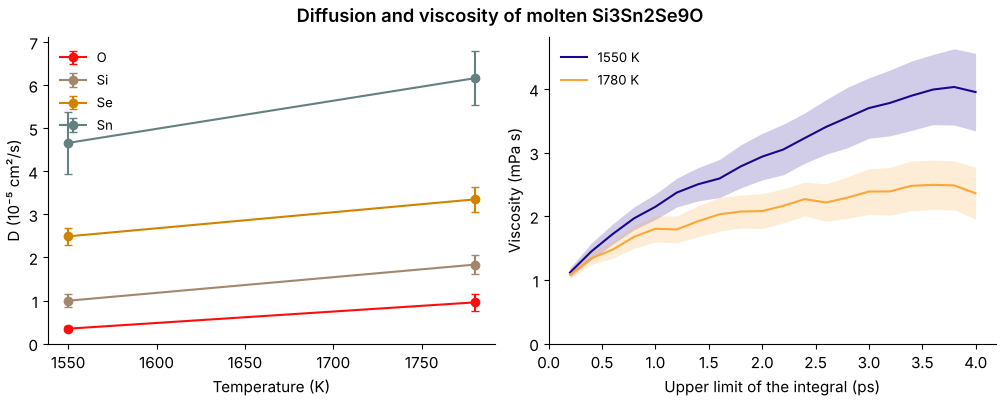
Each element's diffusion coefficient in molten Si3Sn2Se9O against temperature (left), and the Green–Kubo integral of its shear stress with its standard error (right). Its noise grows with the limit, so a viscosity is read from the first stretch that rises by under 15%, if there is one, and leaves out any later drift.

Noise grows with the limit, so the value taken is the mean over the first stretch, from 0.6, 1, 1.4 or 2 ps to twice that, in which the integral rises by under 15%. Half that stretch's change is added to its error in quadrature. Failing such a stretch the last is used, and gives only a lower limit if the rise is larger than the error. At 1550 K it is over 3.59 ± 0.70 mPa s, from 2 to 4 ps. At 1780 K it is 2.33 ± 0.37 mPa s, from 2 to 4 ps.
